# Isotope shifts of the vibrations: EuAs3W3O18, polymorph S1

The nominal charges in EuAs3W3O18 are Eu +3, As +5, W +6 and O -2.

The modes are from r²SCAN+rVV10 with a Hubbard U of 3.07 eV on Eu, in our DFT code. The log of the vibrations tells of the spins and the U.

Changing an isotope changes the masses and leaves the force constants alone, so the shifts show which atoms each line belongs to. The dynamical matrix was built again from the force constants that were calculated for the vibrations at Γ, with each of the elements below in turn given another mass, and modes were paired by the overlap of their eigenvectors. A star marks a pair whose squared overlap is under 0.7, where the new mass mixes neighbouring modes and the shift means little. The masses are physical constants.

| Element | Usual mass (amu) | Substituted mass (amu) |
| --- | --- | --- |
| O | 15.999 | 17.999 |

| cm⁻¹ | Symmetry | O's share (%), and shift with ¹⁸O (cm⁻¹) |
| --- | --- | --- |
| 39.0 | A′ | 24, -0.57 |
| 44.6 | A″ | 29, -0.79 |
| 60.0 | A″ | 16, -0.61 |
| 64.2 | A′ | 27, -1.12 |
| 68.3 | A″ | 43, -1.81 |
| 76.4 | A″ | 24, -1.14 |
| 76.7 | A′ | 21, -1.05 |
| 78.7 | A″ | 20, -0.99 |
| 79.7 | A′ | 31, -1.53 |
| 85.3 | A′ | 28, -1.86 |
| 86.2 | A″ | 50, -2.54 |
| 87.8 | A′ | 49, -2.09 |
| 93.6 | A″ | 24, -1.44 |
| 95.4 | A′ | 25, -1.42 |
| 99.2 | A″ | 23, -1.29 |
| 107.7 | A′ | 24, -1.59 |
| 111.6 | A″ | 34, -2.32 |
| 118.4 | A′ | 29, -2.12 |
| 119.5 | A″ | 40, -2.92 |
| 123.8 | A″ | 20, -1.55 |
| 126.5 | A′ | 30, -2.32 |
| 126.7 | A″ | 25, -1.89 |
| 135.7 | A′ | 34, -2.97 |
| 137.1 | A″ | 55, -4.64 |
| 139.4 | A′ | 37, -2.93 |
| 149.2 | A″ | 26, -2.33 |
| 150.4 | A′ | 42, -4.14 |
| 152.3 | A″ | 51, -4.60 |
| 152.7 | A′ | 54, -5.14 |
| 161.6 | A′ | 70, -6.29 |
| 162.5 | A′ | 48, -4.22 |
| 163.6 | A″ | 78, -7.33 |
| 165.8 | A″ | 43, -4.33 |
| 175.5 | A″ | 64, -6.36 |
| 177.8 | A′ | 72, -7.56 |
| 179.3 | A″ | 76, -8.02 |
| 185.2 | A′ | 73, -7.87 |
| 189.1 | A″ | 63, -6.64 |
| 190.8 | A′ | 62, -6.62 |
| 206.1 | A′ | 81, -9.68 |
| 206.3 | A″ | 79, -9.52 |
| 211.2 | A′ | 76, -9.39 |
| 218.3 | A″ | 69, -8.98 |
| 220.3 | A′ | 70, -8.90 |
| 224.2 | A″ | 84, -11.08 |
| 226.7 | A″ | 79, -10.37 |
| 227.3 | A′ | 78, -10.21 |
| 231.8 | A′ | 72, -10.48 |
| 233.4 | A″ | 80, -10.83 |
| 237.3 | A′ | 62, -8.27 |
| 239.0 | A″ | 74, -10.18 |
| 244.4 | A′ | 80, -10.80 |
| 244.7 | A″ | 60, -8.11 |
| 255.3 | A′ | 86, -12.71 |
| 256.0 | A″ | 88, -12.76 |
| 258.3 | A′ | 87, -12.72 |
| 259.9 | A″ | 85, -12.68 |
| 266.1 | A′ | 87, -13.19 |
| 272.5 | A″ | 90, -14.07 |
| 274.1 | A′ | 94, -14.68 |
| 280.2 | A″ | 89, -14.32 |
| 284.3 | A′ | 88, -14.46 |
| 285.9 | A″ | 83, -14.08 |
| 289.7 | A″ | 87, -14.51 |
| 290.8 | A′ | 87, -14.62 |
| 299.5 | A′ | 86, -14.83 |
| 302.2 | A″ | 85, -14.88 |
| 310.7 | A′ | 78, -14.22 |
| 318.1 | A″ | 70, -12.93 |
| 320.7 | A′ | 80, -14.79 |
| 332.3 | A″ | 93, -17.62 |
| 333.4 | A′ | 83, -15.98 |
| 338.1 | A″ | 82, -16.03 |
| 340.9 | A′ | 77, -15.15 |
| 342.8 | A″ | 74, -14.76 |
| 351.0 | A′ | 84, -17.03 |
| 351.0 | A″ | 80, -16.42 |
| 355.8 | A′ | 85, -17.45 |
| 358.3 | A″ | 86, -17.59 |
| 360.0 | A′ | 89, -18.17 |
| 367.3 | A″ | 76, -15.90 |
| 369.2 | A″ | 87, -18.46 |
| 372.4 | A′ | 80, -17.30 |
| 380.8 | A′ | 76, -16.61 |
| 382.5 | A″ | 82, -18.06* |
| 384.6 | A″ | 90, -19.76* |
| 389.5 | A′ | 86, -19.79 |
| 391.7 | A′ | 89, -19.41 |
| 391.9 | A″ | 83, -18.49 |
| 397.9 | A″ | 76, -17.80 |
| 401.0 | A′ | 82, -19.55 |
| 401.9 | A′ | 70, -14.96 |
| 405.1 | A″ | 70, -15.50 |
| 409.2 | A′ | 70, -15.78 |
| 419.1 | A″ | 75, -17.88 |
| 425.9 | A′ | 78, -18.56 |
| 427.8 | A″ | 81, -18.87 |
| 439.3 | A′ | 86, -21.04 |
| 442.3 | A″ | 89, -22.10 |
| 456.0 | A′ | 88, -22.78 |
| 456.9 | A″ | 89, -23.00 |
| 492.3 | A′ | 87, -24.31 |
| 494.1 | A″ | 88, -24.82 |
| 504.3 | A″ | 80, -22.84 |
| 504.6 | A′ | 81, -22.67 |
| 508.0 | A′ | 95, -27.79 |
| 510.0 | A″ | 94, -27.18 |
| 540.9 | A′ | 84, -25.92 |
| 541.2 | A″ | 85, -26.16 |
| 560.1 | A′ | 83, -26.52 |
| 561.2 | A″ | 83, -26.50 |
| 732.9 | A′ | 86, -35.76 |
| 735.1 | A″ | 86, -35.85 |
| 753.8 | A′ | 88, -37.72 |
| 753.9 | A″ | 88, -37.74 |
| 760.9 | A′ | 89, -38.35 |
| 761.0 | A″ | 89, -38.34 |
| 798.2 | A″ | 89, -40.37 |
| 798.3 | A′ | 89, -40.31 |
| 804.6 | A′ | 89, -40.70 |
| 812.2 | A″ | 89, -40.95 |
| 814.0 | A′ | 87, -40.55 |
| 817.5 | A″ | 86, -40.01 |
| 820.8 | A′ | 88, -40.71 |
| 823.6 | A″ | 89, -41.55 |
| 854.8 | A″ | 90, -43.89 |
| 857.5 | A′ | 90, -43.96 |
| 866.0 | A″ | 89, -43.82 |
| 871.8 | A′ | 89, -44.37 |
| 885.3 | A′ | 89, -45.15 |
| 892.6 | A′ | 88, -44.90 |
| 899.0 | A″ | 89, -45.52 |
| 905.1 | A′ | 88, -45.53 |
| 906.4 | A″ | 88, -45.20 |
| 921.8 | A″ | 94, -49.50 |
| 927.5 | A′ | 94, -50.05 |
| 932.4 | A″ | 96, -51.22 |
| 936.8 | A′ | 95, -50.24 |
| 953.2 | A″ | 96, -52.55 |
| 963.2 | A′ | 96, -52.74 |
| 978.3 | A″ | 92, -51.46 |
| 983.4 | A′ | 94, -52.89 |
| 999.2 | A″ | 91, -52.13 |
| 1009.4 | A″ | 92, -52.49 |
| 1010.1 | A′ | 94, -53.70 |
| 1032.0 | A′ | 95, -55.91 |
| 1034.7 | A″ | 94, -55.32 |

For a small change of mass, or a mode that the element dominates, and unless the mode mixes with a near one of its own symmetry, a shift is close to ω[√(1 − s(1 − m/m′)) − 1], where m and m′ are the two masses and s is the element's share of the kinetic energy. That is exact for a diatomic molecule, and for any mode to first order in the change of mass. For the mode at 1032 cm⁻¹ (A′) with ¹⁸O that is 1032.0 × [√(1 − 0.950 × 0.1111) − 1] = -55.99 cm⁻¹, against -55.91 from the whole matrix. The shifts are harmonic, and leave out the change of volume and the disorder of a mixture of isotopes.

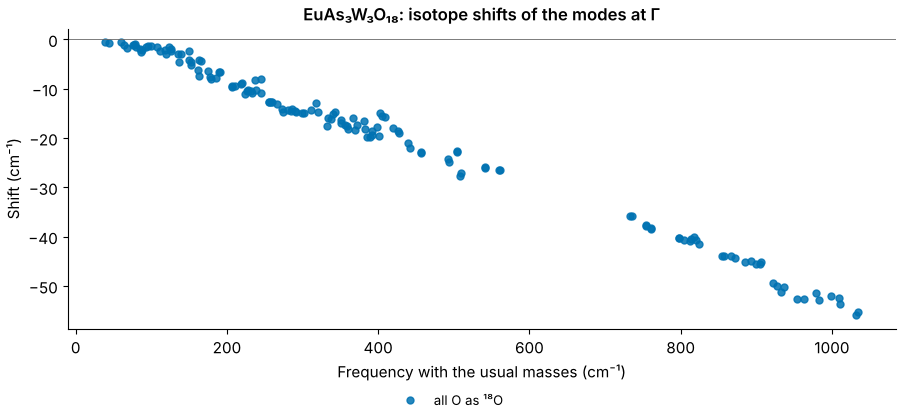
How far each real mode at Γ of polymorph S1 of EuAs3W3O18 moves when all atoms of one element are given another isotope's mass.
